# Inelastic neutron scattering: Pd2SCl6, polymorph S1

The nominal charges in Pd2SCl6 are Pd +4, S -2 and Cl -1.

The phonons here are calculated in the learned interatomic potential that was used for the structure search.

A neutron that creates a phonon loses that phonon's energy, so the scattering at each momentum transfer Q maps the spectrum. For one mode of angular frequency ω and eigenvector e, the strength is |Σ b·exp(−Q·U·Q/2)·(Q·e)/√m|²·(n + 1)·ħ/(2ω). Σ runs over the primitive cell's N atoms, b is the natural element's coherent scattering length in pymatgen's table, U the atom's mean square displacement, m its mass and n the mode's occupation. The dynamical matrix is taken at Q with the atoms' positions in its phases, so e already holds the phase factor through which the atoms interfere. S(Q, E) is the sum of the strengths in an energy bin, averaged over the directions of Q, and divided by N and by the bin's width. Modes under 0.1 THz are left out.

## Polymorph S1

The phonons are the learned potential's, from a supercell of 1638 atoms. In each of 40 shells of Q, 0.25 1/Å thick, 100 vectors were drawn at random. The table gives S(Q, E) in thousandths of fm² per meV and atom, averaged over ranges of Q in 1/Å. Empty rows are skipped. Below the optical modes the scattering comes from few of the vectors, and is the least sure. Warming fills the low modes, but its thermal factor also weakens every one-phonon line, so the warm spectrum can lie under the cold one at high energies.

| Energy (meV) | 20 K, Q 0 to 2 | 20 K, Q 2 to 4 | 20 K, Q 4 to 6 | 20 K, Q 6 to 8 | 20 K, Q 8 to 10 | 300 K, Q 2 to 10 |
| --- | --- | --- | --- | --- | --- | --- |
| 0.0 to 1.7 | 13.2 | 67.6 | 127.6 | 366.9 | 432.9 | 725.7 |
| 1.7 to 3.4 | 22.4 | 197.4 | 397.5 | 784.3 | 1064.0 | 1409.8 |
| 3.4 to 5.1 | 23.3 | 238.4 | 595.9 | 1042.3 | 1489.5 | 1299.6 |
| 5.1 to 6.8 | 15.4 | 153.1 | 394.5 | 681.9 | 887.0 | 619.6 |
| 6.8 to 8.5 | 12.3 | 113.6 | 275.3 | 472.9 | 685.8 | 359.3 |
| 8.5 to 10.2 | 11.5 | 102.8 | 257.3 | 445.1 | 632.9 | 289.8 |
| 10.2 to 11.9 | 12.4 | 90.0 | 222.2 | 391.7 | 564.3 | 220.5 |
| 11.9 to 13.6 | 10.5 | 79.8 | 186.8 | 331.1 | 503.0 | 184.6 |
| 13.6 to 15.3 | 4.7 | 41.2 | 89.8 | 153.2 | 254.3 | 84.8 |
| 15.3 to 17.0 | 8.4 | 56.1 | 139.1 | 243.1 | 337.4 | 108.1 |
| 17.0 to 18.7 | 13.3 | 81.0 | 200.1 | 341.8 | 485.1 | 146.3 |
| 18.7 to 20.4 | 5.5 | 38.2 | 92.0 | 164.5 | 219.9 | 70.3 |
| 20.4 to 22.1 | 11.4 | 78.5 | 190.2 | 319.7 | 479.6 | 123.2 |
| 22.1 to 23.8 | 4.2 | 29.9 | 72.7 | 134.4 | 181.1 | 50.5 |
| 28.9 to 30.6 | 4.7 | 28.3 | 67.0 | 118.2 | 161.5 | 31.6 |
| 30.6 to 32.3 | 1.2 | 10.6 | 25.0 | 42.1 | 67.3 | 16.1 |
| 32.3 to 34.0 | 0.6 | 5.4 | 15.6 | 28.3 | 44.5 | 9.5 |
| 34.0 to 35.7 | 4.2 | 31.1 | 69.4 | 130.1 | 167.2 | 42.7 |
| 35.7 to 37.4 | 3.7 | 21.9 | 53.4 | 101.7 | 147.5 | 33.8 |
| 37.4 to 39.1 | 3.0 | 21.7 | 52.5 | 91.0 | 124.7 | 31.0 |
| 39.1 to 40.8 | 3.5 | 19.8 | 55.1 | 88.1 | 124.3 | 30.8 |
| 40.8 to 42.5 | 4.2 | 20.0 | 60.9 | 103.9 | 142.1 | 33.6 |
| 42.5 to 44.2 | 3.7 | 16.9 | 49.9 | 91.3 | 122.2 | 29.5 |
| 44.2 to 45.9 | 0.1 | 0.3 | 1.3 | 2.4 | 2.8 | 0.6 |
| 45.9 to 47.6 | 2.3 | 9.3 | 30.4 | 52.2 | 69.7 | 16.3 |
| 59.5 to 61.2 | 1.3 | 6.7 | 19.7 | 30.7 | 48.1 | 7.9 |
| 61.2 to 62.9 | 0.3 | 1.4 | 3.9 | 6.8 | 10.0 | 1.7 |
| 62.9 to 64.6 | 1.1 | 5.0 | 13.9 | 21.0 | 31.7 | 5.3 |
| 64.6 to 66.3 | 0.4 | 2.3 | 7.1 | 8.8 | 14.6 | 2.5 |

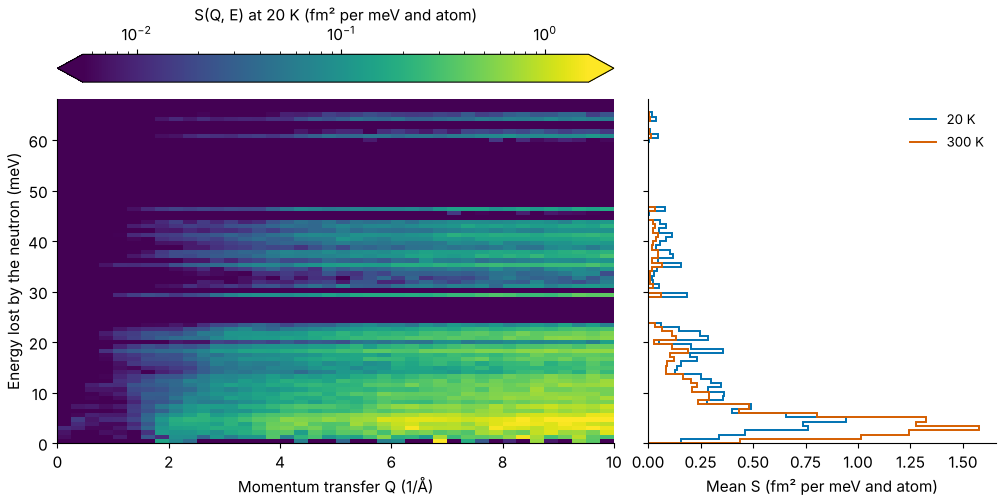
The coherent one-phonon scattering by a powder of S1 at 20 K (left, on a logarithmic scale), and its mean over Q from 2 to 10 1/Å at two temperatures (right). The speckle comes from sampling 100 vectors in each shell of Q.

These are the peaks of the mean spectrum at 20 K. A peak is a bin, 0.85 meV wide, that stands over three combined standard errors above the dip between it and any higher one. The search starts after the first bin that lies wholly above 0.1 THz, and at most the ten highest are listed.

| Energy (meV) | THz | S (fm² per meV and atom) | Standard error of S over ten batches of directions |
| --- | --- | --- | --- |
| 4.7 | 1.13 | 0.9433 | ±0.0140 |
| 7.2 | 1.75 | 0.4917 | ±0.0111 |
| 9.8 | 2.37 | 0.3602 | ±0.0056 |
| 11.5 | 2.78 | 0.3468 | ±0.0094 |
| 16.6 | 4.01 | 0.2316 | ±0.0062 |
| 18.3 | 4.42 | 0.3562 | ±0.0055 |
| 20.8 | 5.04 | 0.2843 | ±0.0044 |
| 29.3 | 7.10 | 0.1875 | ±0.0043 |
| 35.3 | 8.54 | 0.1567 | ±0.0053 |
| 37.0 | 8.95 | 0.1164 | ±0.0029 |

## Limits

As a test, six supercells were drawn from the harmonic phonons' own distribution of displacements, with zero-point motion. This is the rms force that the harmonic constants miss in them, as a share of the whole, at the first of 100, 300 and 600 K where it passes 40%. The test's supercell is smaller than the phonons', and has harmonic constants of its own. A large share need not shift an element's mean frequency much.

| T (K) | All atoms of S1 | S | Cl | Pd |
| --- | --- | --- | --- | --- |
| 600 | 36% | 37% | 41% | 26% |

The bars cover the sampling alone. Incoherent scattering, absorption, scattering by several phonons and the modes' widths are left out, as is which Q and E an instrument can reach. For Cl in S1 41% of the rms force isn't harmonic at 600 K, so that element's motion is rough from there. No separate long-range electric term is added to the phonons, so the splitting of longitudinal from transverse optical modes is missing at Γ and rough near it.
